# The orderings of LaYb2Ge3F19 on framework F3

The nominal charges in LaYb2Ge3F19 are La +3, Yb +2, Ge +4 and F -1. This lists ways in which its elements can be arranged on one framework, each relaxed, atoms and cell together. These energies come from a learned interatomic potential, not from DFT, and are for static structures at zero pressure.

Framework F3 was taken from state S15. In its cell of 50 atoms, La and Yb share sites, which gives 15 arrangements. With the shared sites taken as alike it has space group P1, and 1 symmetry operations map the cell on itself. Symmetry leaves 15 distinct ones, and all were relaxed.

The mean cell, in Å and degrees: a 7.854, b 7.873, c 11.744, α 70.1, β 86.8, γ 80.4
Its other atoms, in fractional coordinates:
Ge 0.469 0.459 0.795
Ge 0.131 0.890 0.507
Ge 0.882 0.188 0.156
Ge 0.898 0.892 0.785
Ge 0.445 0.795 0.109
Ge 0.614 0.973 0.442
F 0.418 0.375 0.950
F 0.309 0.914 0.596
F 0.448 0.686 0.796
F 0.461 0.213 0.573
F 0.125 0.869 0.808
F 0.831 0.065 0.309
F 0.243 0.493 0.757
F 0.434 0.029 0.336
F 0.792 0.327 0.478
F 0.113 0.136 0.434
F 0.910 0.981 0.123
F 0.515 0.532 0.636
F 0.216 0.810 0.096
F 0.508 0.332 0.322
F 0.147 0.229 0.654
F 0.868 0.125 0.776
F 0.472 0.878 0.950
F 0.106 0.151 0.193
F 0.857 0.401 0.185
F 0.866 0.825 0.943
F 0.927 0.523 0.605
F 0.677 0.918 0.750
F 0.195 0.132 0.877
F 0.494 0.230 0.793
F 0.423 0.702 0.270
F 0.926 0.659 0.796
F 0.912 0.647 0.323
F 0.659 0.228 0.123
F 0.169 0.452 0.272
F 0.470 0.571 0.099
F 0.947 0.955 0.624
F 0.929 0.305 0.001
F 0.636 0.741 0.433
F 0.258 0.555 0.473
F 0.694 0.425 0.825
F 0.143 0.511 0.049
F 0.673 0.762 0.134
F 0.418 0.021 0.112
The shared sites:
1 0.972 0.677 0.135
2 0.370 0.014 0.757
3 0.049 0.408 0.465
4 0.361 0.301 0.162
5 0.535 0.476 0.450
6 0.992 0.360 0.797

Each line gives the elements on the shared sites in that order, the space group before relaxing if it isn't P1, the number of arrangements that symmetry makes the same as this one, the relaxed volume in Å³/atom, and the energy in meV per atom above the lowest state of LaYb2Ge3F19 that the search found. 

Yb Yb Yb La La Yb, ×1, 13.38, +13.4
Yb La Yb La Yb Yb, ×1, 13.59, +3.5
Yb La Yb Yb La Yb, ×1, 13.36, +17.1
Yb La Yb Yb Yb La, ×1, 13.55, +14.9
La Yb La Yb Yb Yb, ×1, 13.38, +28.9
Yb Yb Yb La Yb La, ×1, 13.50, +8.9
Yb Yb Yb Yb La La, ×1, 13.34, +21.7
Yb La La Yb Yb Yb, ×1, 13.47, +22.5
Yb Yb La La Yb Yb, ×1, 13.54, +19.4
La Yb Yb Yb Yb La, ×1, 13.37, +17.5
Yb Yb La Yb La Yb, ×1, 13.36, +27.5
La Yb Yb Yb La Yb, ×1, 13.37, +22.1
La Yb Yb La Yb Yb, ×1, 13.58, +13.3
Yb Yb La Yb Yb La, ×1, 13.42, +30.6
La La Yb Yb Yb Yb, ×1, 13.48, +11.6

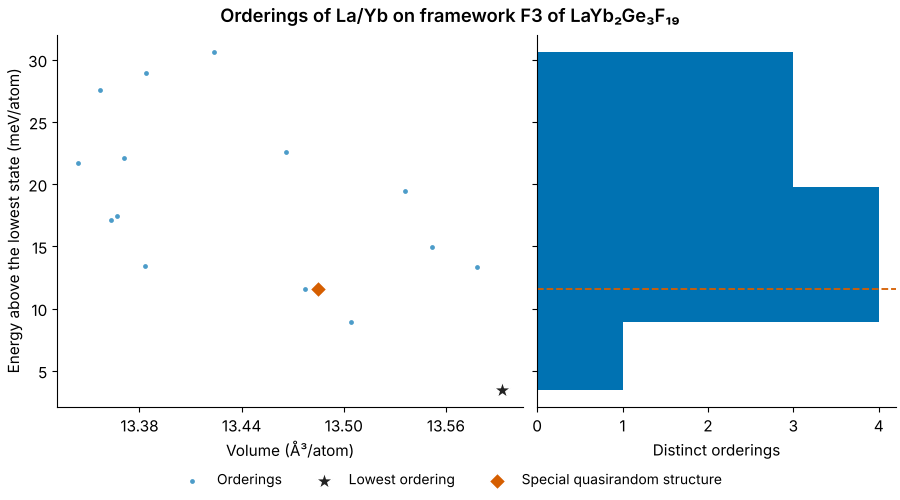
The 15 distinct orderings of La/Yb in the 50-atom cell of framework F3 lie from +3.5 to +30.6 meV/atom once relaxed. The special quasirandom structure lies at +11.5. The mean over all arrangements is +18.2.
